# The search for the structures of MnSnOF6

The nominal charges in MnSnOF6 are Mn +4, Sn +4, O -2 and F -1. A search relaxed 32154 starts, in cells of up to 54 atoms, and found 2561 distinct states, numbered from the lowest. These energies come from a learned interatomic potential, not from DFT, and are for static structures at zero pressure. They are in meV per atom above the lowest state. A structure is given by its space group, its conventional cell in Å and degrees, and one atom of each site, with its Wyckoff position and fractional coordinates. Wave vectors and meshes refer to the primitive cell that was calculated, which isn't always the one printed. An atom's neighbours are those within 1.2 times the distance of its nearest, with each distance scaled by the two atoms' covalent radii, and any within the sum of those radii.

## The course of the search

Of the states, 4 lie within 5 meV/atom of the lowest, 18 within 10, 111 within 25, 343 within 50 and 1063 within 100. After the first search, 3 more lineages each began from starts of their own, and then all were merged. Before the merger the first search ended at +3.8 meV/atom, and the others at 0.0, +4.6 and +3.8. No start reached the lowest state directly: it came from changing or reordering another, so a lower state may well exist. Within 50 meV/atom of it, starts reached 343 states, 160 of them only once and 29 twice. By the Chao1 estimate about 424 more in that range were missed.

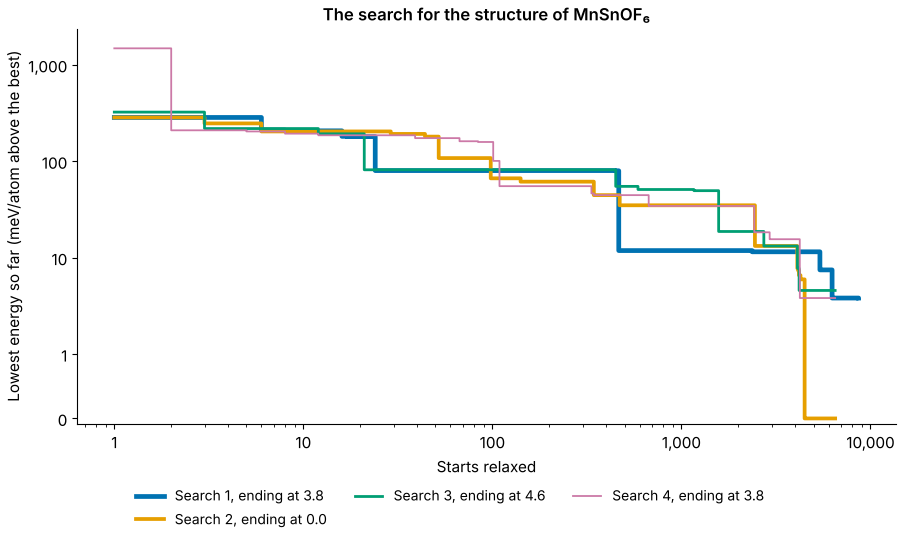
The lowest energy against the number of starts in 4 independent searches, which ended at 3.8, 0.0, 4.6 and 3.8 meV/atom above the lowest state. They were then merged, and 3,960 more starts, not shown, found nothing lower. The energy axis is linear up to 1 meV/atom and logarithmic above.

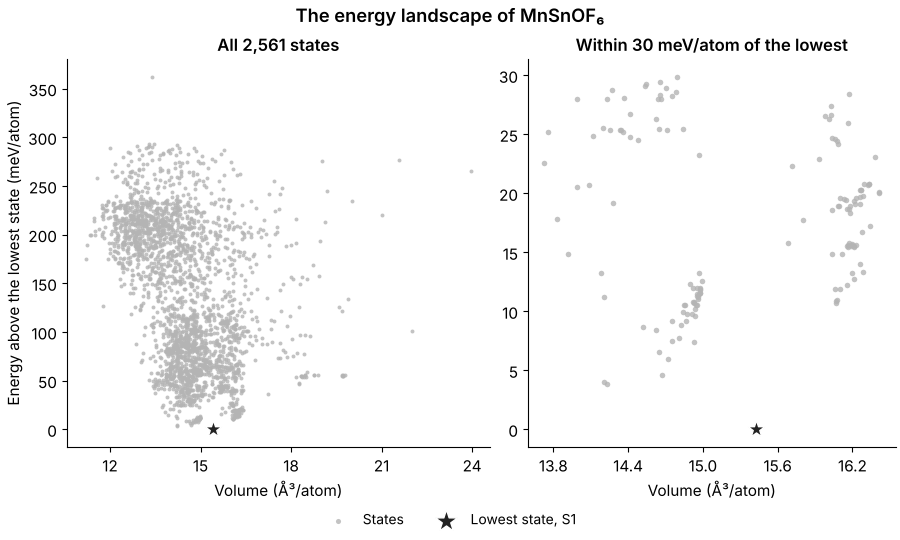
The energy and volume of the 2,561 states that the search relaxed fully, of which 142 lie within 30 meV/atom of the lowest. The lowest, S1, has space group P1 and 15.43 Å³/atom. Only the lower starts were followed to the end, so high states are under-counted.

## The low-lying structures

S1, with 36 atoms in the cell that was calculated:
P1; a 5.964, b 8.109, c 11.861, α 90.0, β 75.5, γ 90.0
Mn 0.686 0.980 0.620
Mn 0.306 0.480 0.380
Mn 0.068 0.480 0.858
Mn 0.925 0.980 0.142
Sn 0.307 0.980 0.379
Sn 0.686 0.480 0.621
Sn 0.067 0.979 0.858
Sn 0.925 0.480 0.142
O 0.521 0.235 0.949
O 0.523 0.725 0.948
O 0.469 0.225 0.054
O 0.471 0.734 0.052
F 0.135 0.977 0.259
F 0.394 0.481 0.741
F 0.599 0.979 0.259
F 0.857 0.482 0.741
F 0.509 0.476 0.503
F 0.484 0.983 0.497
F 0.626 0.481 0.256
F 0.883 0.978 0.744
F 0.793 0.981 0.990
F 0.922 0.722 0.146
F 0.071 0.221 0.852
F 0.109 0.483 0.256
F 0.199 0.480 0.010
F 0.209 0.981 0.990
F 0.687 0.239 0.622
F 0.307 0.739 0.383
F 0.923 0.239 0.148
F 0.366 0.978 0.744
F 0.070 0.738 0.854
F 0.784 0.479 0.010
F 0.982 0.478 0.504
F 0.011 0.981 0.497
F 0.686 0.720 0.617
F 0.305 0.221 0.378
Mn has 6 F at 2.09–2.14 Å; Sn has 6 F at 1.95–1.96 Å; O–O contacts of 1.20 Å.
Volume 15.43 Å³/atom. Energy 0.0 meV/atom.
By those neighbours, no two Mn share an anion; no two Sn share an anion. All the bonds between cations and anions together form isolated groups and a three-dimensional network.

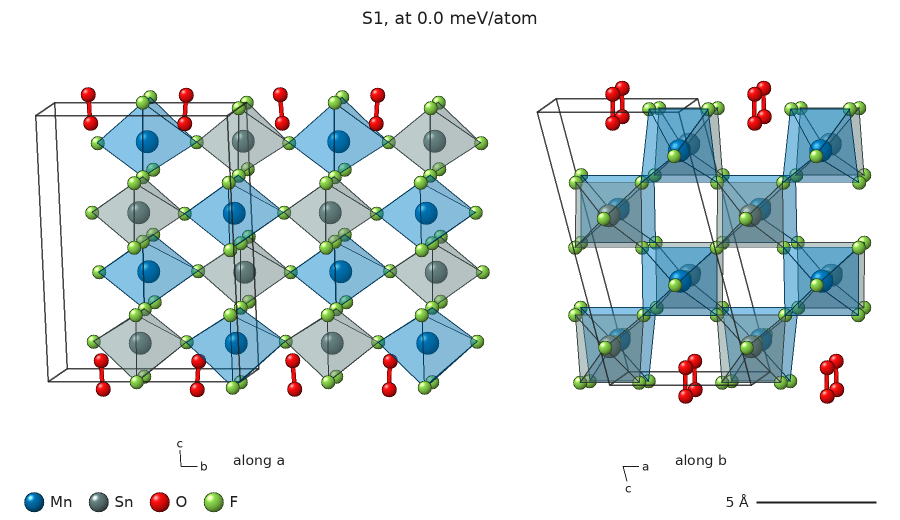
S1, at 0.0 meV/atom, seen along a (left) and along b (right), with its conventional cell outlined. Polyhedra are drawn round Mn and Sn.

S2, with 18 atoms in the cell that was calculated:
P1; a 5.512, b 5.512, c 9.640, α 89.1, β 89.1, γ 61.0
Mn 0.024 0.993 0.739
Mn 0.690 0.659 0.239
Sn 0.357 0.326 0.990
Sn 0.357 0.326 0.488
O 0.726 0.695 0.807
O 0.660 0.630 0.701
F 0.221 0.684 0.895
F 0.551 0.024 0.357
F 0.164 0.630 0.619
F 0.493 0.969 0.085
F 0.548 0.519 0.411
F 0.221 0.191 0.840
F 0.998 0.465 0.084
F 0.660 0.135 0.620
F 0.166 0.135 0.567
F 0.492 0.462 0.140
F 0.716 0.189 0.896
F 0.055 0.517 0.357
Mn has 6 F at 2.11–2.13 Å; Sn has 6 F at 1.95–1.96 Å; O–O contacts of 1.21 Å.
Volume 14.23 Å³/atom. Energy +3.8 meV/atom.
By those neighbours, no two Mn share an anion; no two Sn share an anion. All the bonds between cations and anions together form isolated groups and a three-dimensional network.

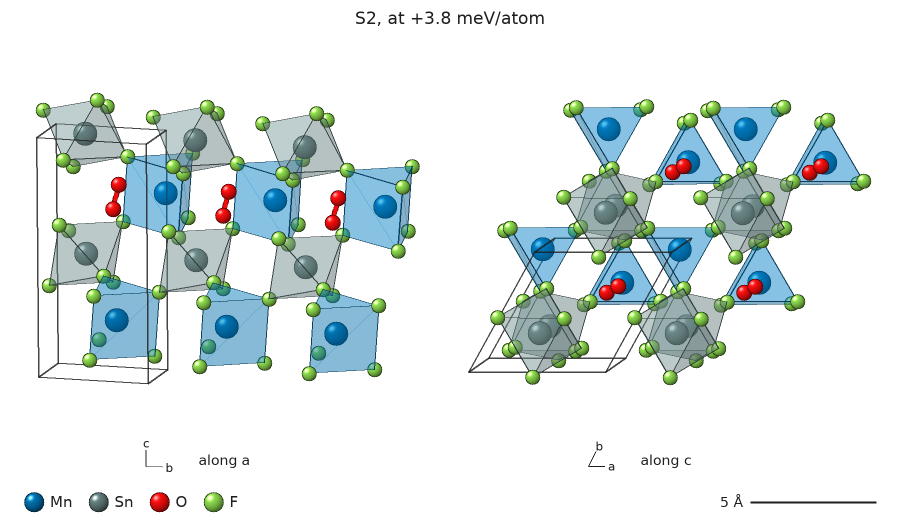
S2, at +3.8 meV/atom, seen along a (left) and along c (right), with its conventional cell outlined. Polyhedra are drawn round Mn and Sn.

S3, with 18 atoms in the cell that was calculated:
P1; a 5.490, b 5.557, c 9.637, α 89.5, β 89.0, γ 60.5
Mn 0.290 0.773 0.205
Mn 0.627 0.099 0.705
Sn 0.960 0.436 0.954
Sn 0.957 0.436 0.457
O 0.680 0.096 0.258
O 0.579 0.090 0.149
F 0.241 0.286 0.601
F 0.673 0.593 0.313
F 0.862 0.764 0.842
F 0.155 0.615 0.374
F 0.728 0.761 0.572
F 0.179 0.108 0.342
F 0.337 0.251 0.872
F 0.068 0.104 0.066
F 0.089 0.588 0.099
F 0.825 0.289 0.809
F 0.584 0.610 0.038
F 0.767 0.248 0.538
Mn has 6 F at 2.11–2.13 Å; Sn has 6 F at 1.95–1.96 Å; O–O contacts of 1.21 Å.
Volume 14.21 Å³/atom. Energy +4.0 meV/atom.
By those neighbours, no two Mn share an anion; no two Sn share an anion. All the bonds between cations and anions together form isolated groups and a three-dimensional network.

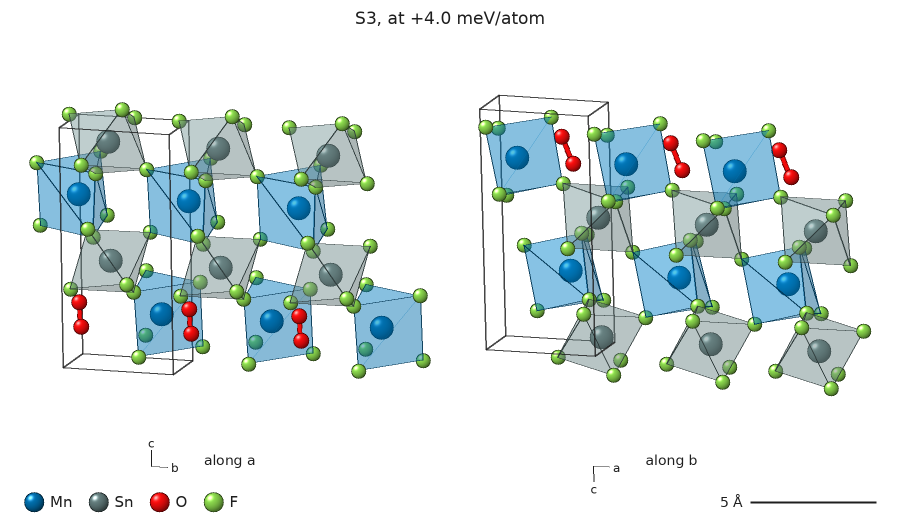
S3, at +4.0 meV/atom, seen along a (left) and along b (right), with its conventional cell outlined. Polyhedra are drawn round Mn and Sn.

S4, with 36 atoms in the cell that was calculated:
P222; a 8.064, b 8.072, c 8.116, α 90.0, β 90.0, γ 90.0
Mn 4u 0.748 0.251 0.746
Sn 4u 0.243 0.249 0.757
O 2l 0.574 0.500 0.500
O 2p 0.500 0.926 0.500
F 4u 0.781 0.246 0.484
F 4u 0.485 0.281 0.751
F 4u 0.004 0.217 0.772
F 4u 0.741 0.251 0.004
F 4u 0.212 0.510 0.243
F 4u 0.724 0.991 0.755
Mn has 6 F at 2.09–2.14 Å; Sn has 6 F at 1.95–1.97 Å; O–O contacts of 1.20 Å.
Volume 14.67 Å³/atom. Energy +4.6 meV/atom.
By those neighbours, no two Mn share an anion; no two Sn share an anion. All the bonds between cations and anions together form isolated groups and a three-dimensional network.

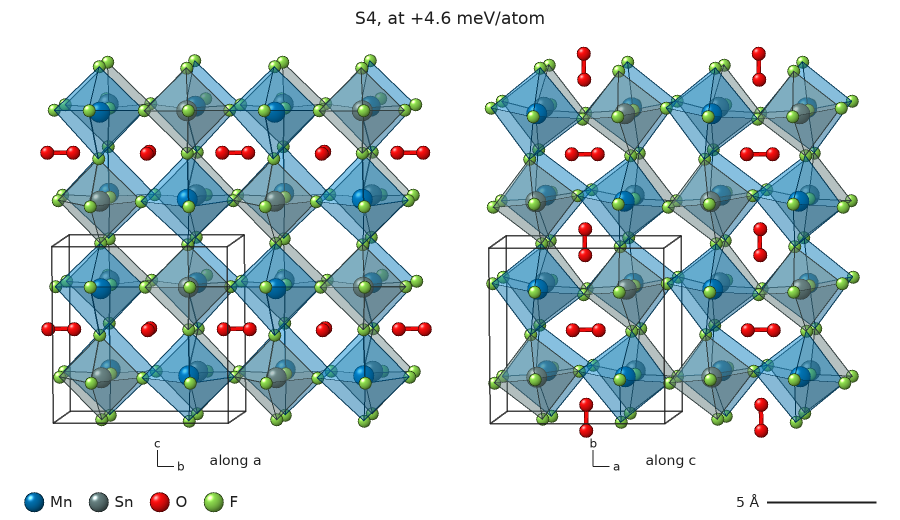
S4, at +4.6 meV/atom, seen along a (left) and along c (right), with its conventional cell outlined. Polyhedra are drawn round Mn and Sn.

S5, with 36 atoms in the cell that was calculated:
Pccm; a 8.071, b 8.086, c 8.120, α 90.0, β 90.0, γ 90.0
Mn 4q 0.246 0.751 0.500
Sn 4q 0.258 0.743 0.000
O 4k 0.000 0.926 0.250
F 4q 0.288 0.496 0.500
F 4q 0.228 0.015 0.500
F 8r 0.737 0.262 0.759
F 4q 0.503 0.781 0.500
F 4q 0.983 0.709 0.500
Mn has 6 F at 2.09–2.14 Å; Sn has 6 F at 1.95–1.97 Å; O–O contacts of 1.20 Å.
Volume 14.72 Å³/atom. Energy +6.0 meV/atom.
By those neighbours, no two Mn share an anion; no two Sn share an anion. All the bonds between cations and anions together form isolated groups and a three-dimensional network.

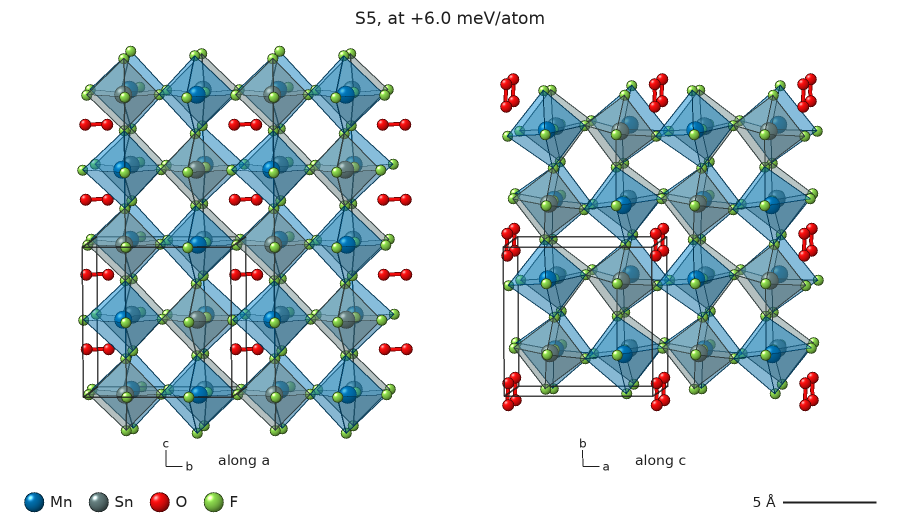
S5, at +6.0 meV/atom, seen along a (left) and along c (right), with its conventional cell outlined. Polyhedra are drawn round Mn and Sn.

S6, with 36 atoms in the cell that was calculated:
P4222; a 8.104, b 8.104, c 8.031, α 90.0, β 90.0, γ 90.0
Mn 4o 0.253 0.253 0.750
Sn 4n 0.242 0.758 0.750
O 4m 0.426 0.500 0.000
F 8p 0.516 0.242 0.777
F 8p 0.245 0.996 0.778
F 8p 0.789 0.736 0.009
Mn has 6 F at 2.09–2.14 Å; Sn has 6 F at 1.95–1.97 Å; O–O contacts of 1.20 Å.
Volume 14.65 Å³/atom. Energy +6.6 meV/atom.
By those neighbours, no two Mn share an anion; no two Sn share an anion. All the bonds between cations and anions together form isolated groups and a three-dimensional network.

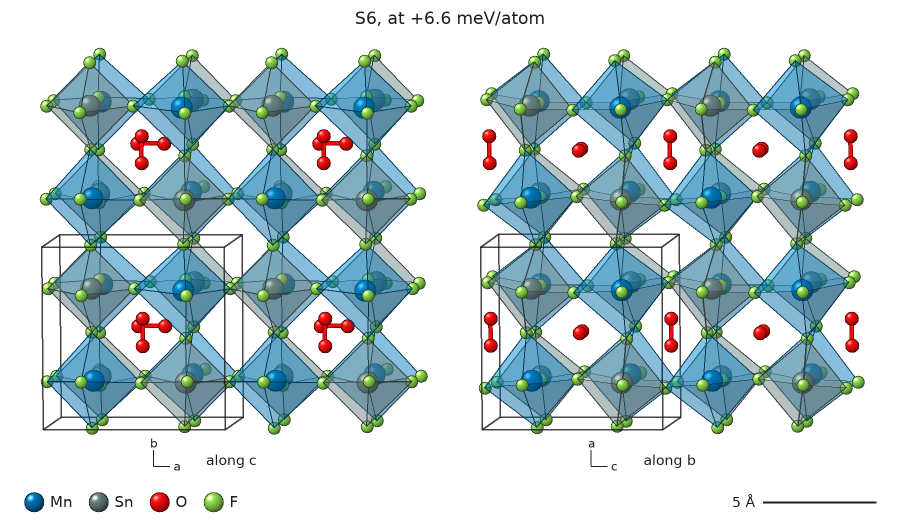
S6, at +6.6 meV/atom, seen along c (left) and along b (right), with its conventional cell outlined. Polyhedra are drawn round Mn and Sn.

S7, with 36 atoms in the cell that was calculated:
C2/m; a 11.489, b 11.490, c 8.140, α 90.0, β 90.0, γ 90.0
Mn 4i 0.253 0.000 0.500
Mn 4g 0.500 0.753 0.000
Sn 4i 0.756 0.000 0.000
Sn 4h 0.500 0.744 0.500
O 4i 0.500 0.000 0.824
O 4i 0.501 0.000 0.677
F 8j 0.372 0.143 0.501
F 4i 0.249 0.000 0.241
F 8j 0.618 0.377 0.500
F 8j 0.499 0.749 0.260
F 8j 0.643 0.872 0.000
F 8j 0.877 0.118 0.999
F 4i 0.751 0.000 0.240
Mn has 6 F at 2.09–2.14 Å; Sn has 6 F at 1.95–1.96 Å; O–O contacts of 1.20 Å.
Volume 14.93 Å³/atom. Energy +7.4 meV/atom.
By those neighbours, no two Mn share an anion; no two Sn share an anion. All the bonds between cations and anions together form isolated groups and a three-dimensional network.

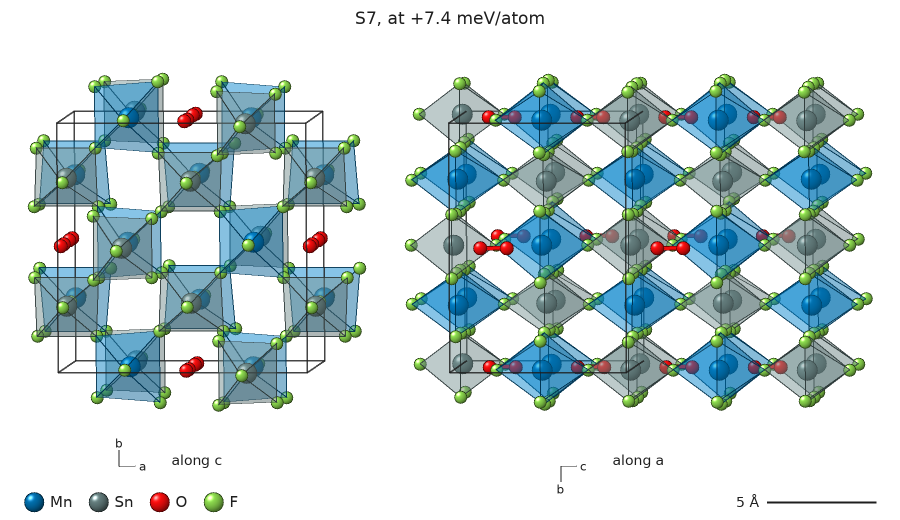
S7, at +7.4 meV/atom, seen along c (left) and along a (right), with its conventional cell outlined. Polyhedra are drawn round Mn and Sn.

S8, with 36 atoms in the cell that was calculated:
P222; a 8.077, b 8.095, c 8.124, α 90.0, β 90.0, γ 90.0
Mn 4u 0.249 0.753 0.250
Sn 4u 0.250 0.258 0.250
O 2n 0.000 0.074 0.500
O 2i 0.574 0.000 0.000
F 4u 0.222 0.016 0.254
F 4u 0.769 0.261 0.990
F 4u 0.010 0.289 0.259
F 4u 0.281 0.496 0.248
F 4u 0.509 0.229 0.761
F 4u 0.269 0.260 0.490
Mn has 6 F at 2.09–2.14 Å; Sn has 6 F at 1.95–1.97 Å; O–O contacts of 1.20 Å.
Volume 14.75 Å³/atom. Energy +7.5 meV/atom.
By those neighbours, no two Mn share an anion; no two Sn share an anion. All the bonds between cations and anions together form isolated groups and a three-dimensional network.

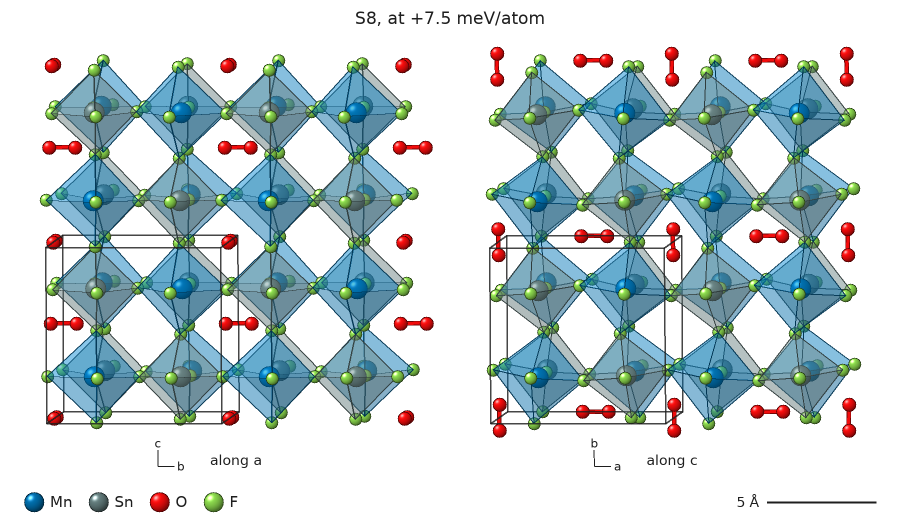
S8, at +7.5 meV/atom, seen along a (left) and along c (right), with its conventional cell outlined. Polyhedra are drawn round Mn and Sn.

S9, with 36 atoms in the cell that was calculated:
P42/nnm (origin choice 1); a 8.110, b 8.110, c 8.104, α 90.0, β 90.0, γ 90.0
Mn 4e 0.250 0.250 0.250
Sn 4f 0.750 0.750 0.750
O 4g 0.500 0.500 0.574
F 16n 0.990 0.256 0.275
F 8m 0.233 0.233 0.990
Mn has 6 F at 2.11–2.12 Å; Sn has 6 F at 1.96 Å; O–O contacts of 1.20 Å.
Volume 14.81 Å³/atom. Energy +7.8 meV/atom.
By those neighbours, no two Mn share an anion; no two Sn share an anion. All the bonds between cations and anions together form isolated groups and a three-dimensional network.

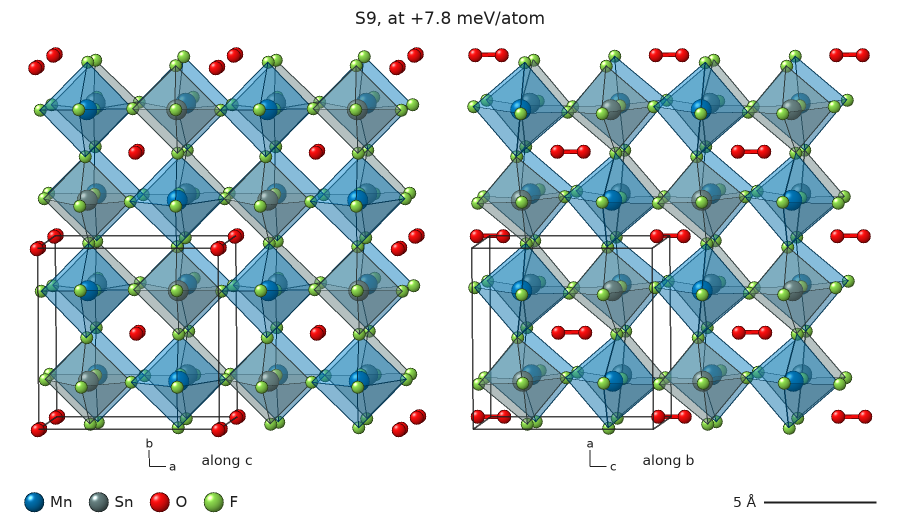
S9, at +7.8 meV/atom, seen along c (left) and along b (right), with its conventional cell outlined. Polyhedra are drawn round Mn and Sn.

S10, with 36 atoms in the cell that was calculated:
P1; a 5.767, b 7.894, c 11.929, α 89.7, β 76.2, γ 86.7
Mn 0.684 0.979 0.622
Mn 0.298 0.480 0.381
Mn 0.066 0.476 0.840
Mn 0.917 0.979 0.147
Sn 0.301 0.979 0.384
Sn 0.687 0.478 0.611
Sn 0.067 0.972 0.863
Sn 0.923 0.474 0.168
O 0.436 0.382 0.896
O 0.537 0.712 0.956
O 0.522 0.245 0.913
O 0.484 0.730 0.059
F 0.144 0.940 0.260
F 0.356 0.522 0.701
F 0.611 0.934 0.277
F 0.808 0.524 0.749
F 0.560 0.432 0.478
F 0.458 0.022 0.509
F 0.992 0.524 0.318
F 0.892 0.938 0.745
F 0.782 0.999 0.991
F 0.951 0.715 0.127
F 0.066 0.214 0.824
F 0.254 0.413 0.116
F 0.879 0.440 0.010
F 0.207 0.006 0.995
F 0.662 0.241 0.658
F 0.289 0.739 0.425
F 0.858 0.233 0.198
F 0.379 0.945 0.755
F 0.081 0.726 0.883
F 0.585 0.523 0.240
F 0.021 0.432 0.531
F 0.988 0.022 0.491
F 0.707 0.720 0.575
F 0.310 0.220 0.346
Mn has 6 O/F at 2.05–2.46 Å; Sn has 6 F at 1.90–1.98 Å; O–O contacts of 1.20–1.21 Å.
Volume 14.62 Å³/atom. Energy +8.5 meV/atom.
By those neighbours, no two Mn share an anion; no two Sn share an anion. All the bonds between cations and anions together form isolated groups and a three-dimensional network.

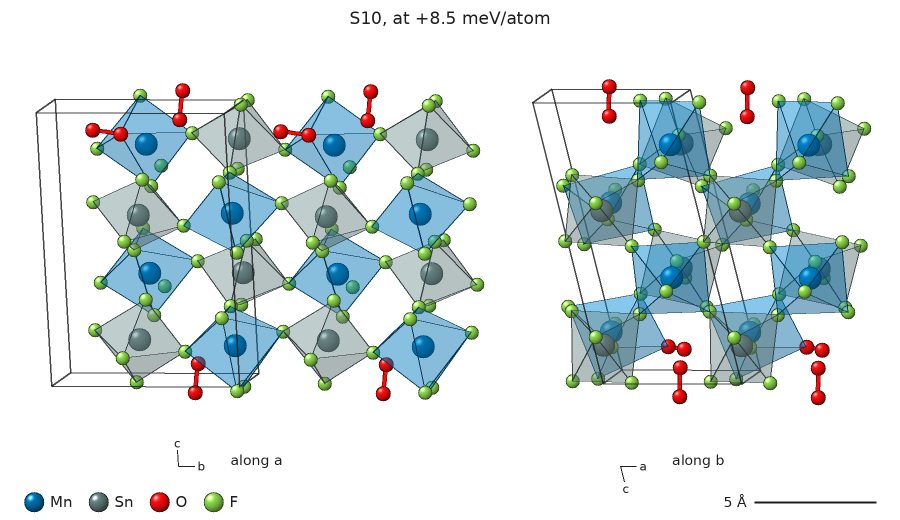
S10, at +8.5 meV/atom, seen along a (left) and along b (right), with its conventional cell outlined. Polyhedra are drawn round Mn and Sn.

S11, with 18 atoms in the cell that was calculated:
P3; a 5.546, b 5.546, c 9.813, α 90.0, β 90.0, γ 120.0
Mn 1a 0.000 0.000 0.258
Mn 1b 0.333 0.667 0.753
Sn 1c 0.667 0.333 0.003
Sn 1c 0.667 0.333 0.507
O 1b 0.333 0.667 0.136
O 1b 0.333 0.667 0.259
F 3d 0.337 0.186 0.119
F 3d 0.994 0.561 0.620
F 3d 0.338 0.118 0.393
F 3d 0.995 0.455 0.888
Mn has 6 F at 2.11–2.12 Å; Sn has 6 F at 1.95–1.96 Å; O–O contacts of 1.21 Å.
Volume 14.52 Å³/atom. Energy +8.7 meV/atom.
By those neighbours, no two Mn share an anion; no two Sn share an anion. All the bonds between cations and anions together form isolated groups and a three-dimensional network.

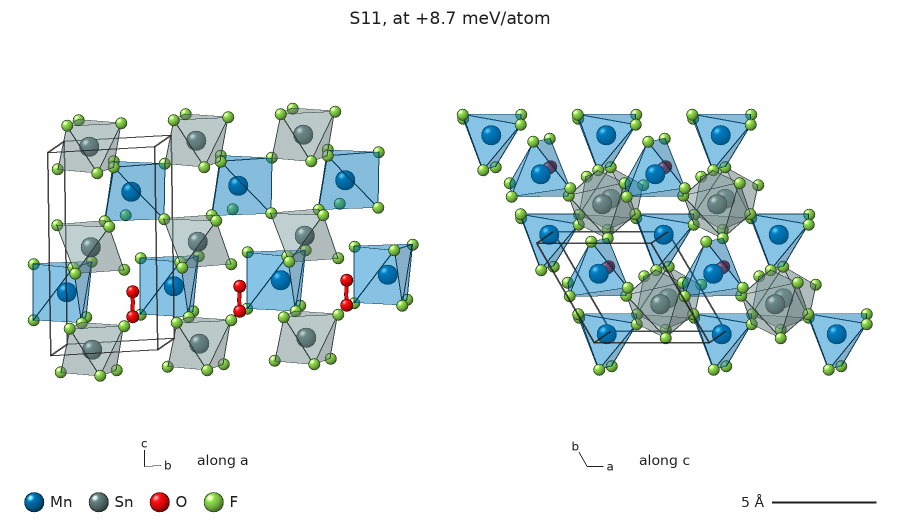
S11, at +8.7 meV/atom, seen along a (left) and along c (right), with its conventional cell outlined. Polyhedra are drawn round Mn and Sn.

S12, with 54 atoms in the cell that was calculated:
C2; a 8.101, b 24.368, c 8.110, α 90.0, β 90.0, γ 90.0
Mn 4c 0.752 0.973 0.247
Mn 4c 0.750 0.807 0.753
Mn 4c 0.748 0.640 0.247
Sn 4c 0.750 0.807 0.256
Sn 4c 0.750 0.973 0.742
Sn 4c 0.750 0.640 0.742
O 4c 0.426 0.893 0.994
O 4c 0.500 0.556 0.074
O 4c 0.074 0.720 0.994
F 4c 0.731 0.720 0.743
F 4c 0.769 0.893 0.743
F 4c 0.490 0.814 0.745
F 4c 0.991 0.799 0.253
F 4c 0.722 0.727 0.259
F 4c 0.778 0.886 0.259
F 4c 0.775 0.976 0.983
F 4c 0.751 0.807 0.496
F 4c 0.749 0.806 0.014
F 4c 0.722 0.971 0.503
F 4c 0.768 0.560 0.736
F 4c 0.990 0.976 0.713
F 4c 0.490 0.970 0.234
F 4c 0.768 0.553 0.264
F 4c 0.724 0.637 0.983
F 4c 0.778 0.642 0.503
F 4c 0.990 0.643 0.766
F 4c 0.490 0.637 0.287
Mn has 6 F at 2.09–2.15 Å; Sn has 6 F at 1.95–1.97 Å; O–O contacts of 1.20 Å.
Volume 14.82 Å³/atom. Energy +8.9 meV/atom.
By those neighbours, no two Mn share an anion; no two Sn share an anion. All the bonds between cations and anions together form isolated groups and a three-dimensional network.

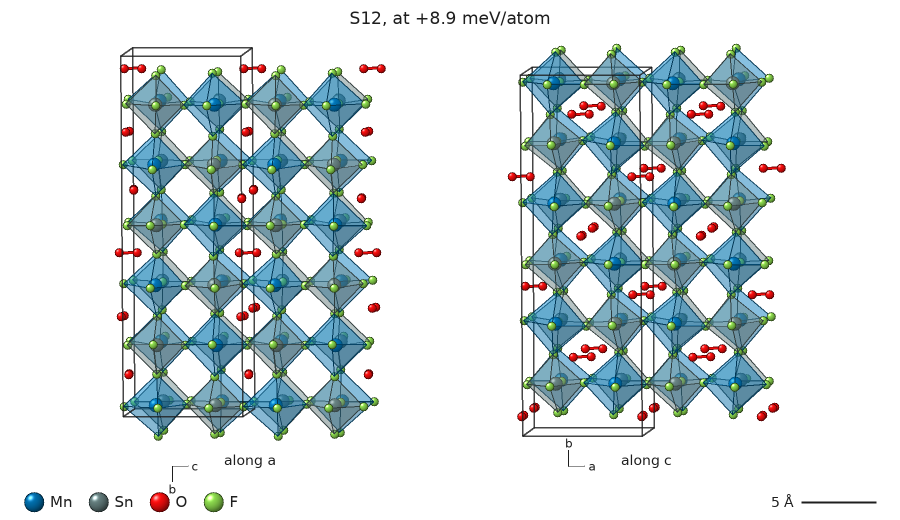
S12, at +8.9 meV/atom, seen along a (left) and along c (right), with its conventional cell outlined. Polyhedra are drawn round Mn and Sn.

S13, with 36 atoms in the cell that was calculated:
P1; a 5.837, b 7.898, c 11.857, α 89.4, β 76.5, γ 87.4
Mn 0.338 0.978 0.381
Mn 0.720 0.482 0.618
Mn 0.927 0.477 0.161
Mn 0.111 0.983 0.855
Sn 0.725 0.982 0.618
Sn 0.332 0.478 0.387
Sn 0.951 0.975 0.141
Sn 0.141 0.479 0.830
O 0.541 0.282 0.062
O 0.518 0.694 0.041
O 0.339 0.311 0.111
O 0.580 0.733 0.940
F 0.910 0.941 0.734
F 0.580 0.522 0.247
F 0.438 0.944 0.737
F 0.095 0.515 0.294
F 0.756 0.741 0.577
F 0.537 0.019 0.503
F 0.692 0.223 0.654
F 0.140 0.950 0.256
F 0.231 0.010 0.015
F 0.124 0.720 0.871
F 0.897 0.216 0.182
F 0.876 0.521 0.758
F 0.944 0.442 0.987
F 0.812 0.997 0.006
F 0.354 0.238 0.346
F 0.074 0.434 0.520
F 0.112 0.235 0.800
F 0.652 0.936 0.251
F 0.988 0.728 0.120
F 0.417 0.426 0.884
F 0.588 0.438 0.466
F 0.014 0.023 0.501
F 0.315 0.719 0.423
F 0.356 0.527 0.679
Mn has 5 or 6 F at 2.05–2.19 Å; Sn has 6 F at 1.90–1.98 Å; O–O contacts of 1.20–1.21 Å.
Volume 14.75 Å³/atom. Energy +9.2 meV/atom.
By those neighbours, no two Mn share an anion; no two Sn share an anion. All the bonds between cations and anions together form isolated groups and a three-dimensional network.

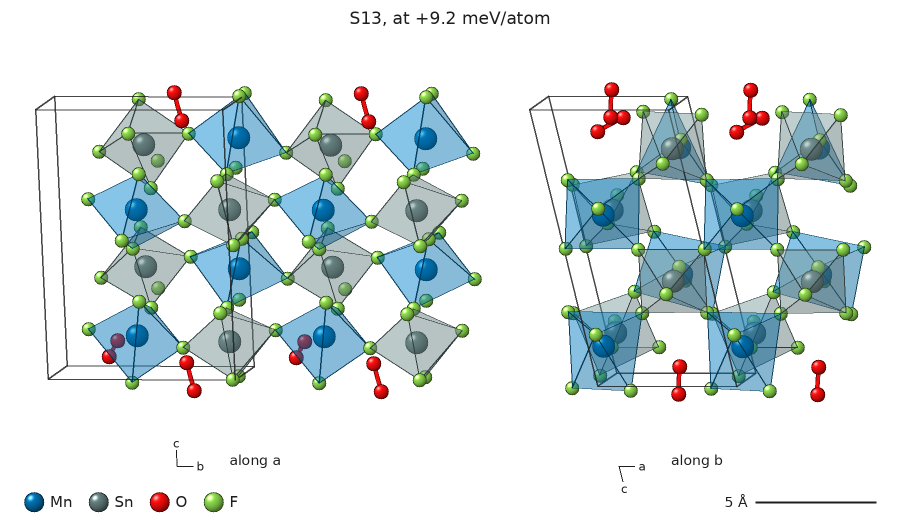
S13, at +9.2 meV/atom, seen along a (left) and along b (right), with its conventional cell outlined. Polyhedra are drawn round Mn and Sn.

S14, with 54 atoms in the cell that was calculated:
C2; a 8.104, b 24.384, c 8.125, α 90.0, β 90.0, γ 90.0
Mn 4c 0.250 0.472 0.746
Mn 4c 0.248 0.305 0.252
Mn 4c 0.248 0.139 0.747
Sn 4c 0.250 0.305 0.757
Sn 4c 0.250 0.472 0.241
Sn 4c 0.251 0.139 0.242
O 4c 0.003 0.390 0.574
O 4c 0.996 0.055 0.574
O 4c 0.574 0.222 0.500
F 4c 0.234 0.219 0.239
F 4c 0.259 0.392 0.239
F 4c 0.990 0.307 0.215
F 4c 0.491 0.303 0.731
F 4c 0.234 0.225 0.760
F 4c 0.266 0.386 0.762
F 4c 0.248 0.472 0.483
F 4c 0.278 0.305 0.996
F 4c 0.225 0.307 0.516
F 4c 0.254 0.473 0.002
F 4c 0.267 0.059 0.239
F 4c 0.491 0.471 0.241
F 4c 0.991 0.473 0.766
F 4c 0.260 0.052 0.759
F 4c 0.225 0.137 0.484
F 4c 0.278 0.139 0.004
F 4c 0.491 0.142 0.268
F 4c 0.989 0.137 0.785
Mn has 6 F at 2.08–2.15 Å; Sn has 6 F at 1.94–1.97 Å; O–O contacts of 1.20 Å.
Volume 14.87 Å³/atom. Energy +9.2 meV/atom.
By those neighbours, no two Mn share an anion; no two Sn share an anion. All the bonds between cations and anions together form isolated groups and a three-dimensional network.

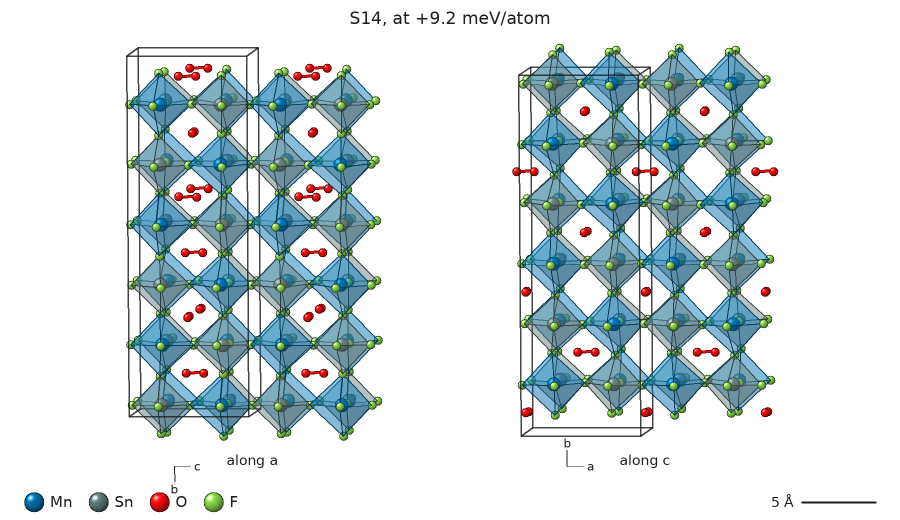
S14, at +9.2 meV/atom, seen along a (left) and along c (right), with its conventional cell outlined. Polyhedra are drawn round Mn and Sn.

S15, with 36 atoms in the cell that was calculated:
I222; a 8.126, b 8.128, c 16.282, α 90.0, β 90.0, γ 90.0
Mn 8k 0.249 0.249 0.877
Sn 8k 0.749 0.250 0.872
O 4i 0.000 0.000 0.963
O 4h 0.500 0.574 0.000
F 8k 0.991 0.737 0.629
F 8k 0.510 0.768 0.631
F 8k 0.251 0.490 0.635
F 8k 0.738 0.490 0.877
F 8k 0.741 0.736 0.508
F 8k 0.749 0.256 0.752
Mn has 6 F at 2.09–2.14 Å; Sn has 6 F at 1.95–1.97 Å; O–O contacts of 1.20 Å.
Volume 14.94 Å³/atom. Energy +9.6 meV/atom.
By those neighbours, no two Mn share an anion; no two Sn share an anion. All the bonds between cations and anions together form isolated groups and a three-dimensional network.

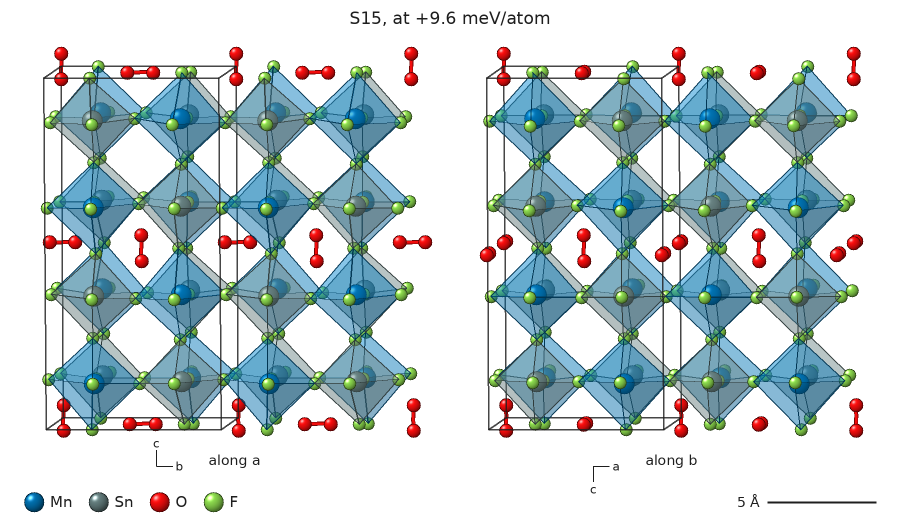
S15, at +9.6 meV/atom, seen along a (left) and along b (right), with its conventional cell outlined. Polyhedra are drawn round Mn and Sn.

S16, with 54 atoms in the cell that was calculated:
C2; a 24.343, b 8.123, c 8.124, α 90.0, β 90.0, γ 90.0
Mn 4c 0.083 0.082 0.247
Mn 4c 0.083 0.582 0.753
Mn 4c 0.250 0.582 0.247
Sn 4c 0.083 0.582 0.258
Sn 4c 0.083 0.082 0.742
Sn 4c 0.250 0.082 0.255
O 4c 0.500 0.332 0.074
O 4c 0.189 0.333 0.000
O 4c 0.139 0.332 0.000
F 4c 0.076 0.322 0.741
F 4c 0.090 0.842 0.740
F 4c 0.497 0.090 0.718
F 4c 0.163 0.567 0.242
F 4c 0.076 0.342 0.260
F 4c 0.243 0.822 0.740
F 4c 0.090 0.822 0.260
F 4c 0.076 0.073 0.984
F 4c 0.090 0.581 0.497
F 4c 0.076 0.590 0.017
F 4c 0.090 0.083 0.504
F 4c 0.330 0.599 0.750
F 4c 0.170 0.565 0.751
F 4c 0.163 0.098 0.758
F 4c 0.243 0.842 0.260
F 4c 0.250 0.582 0.986
F 4c 0.250 0.082 0.495
F 4c 0.497 0.573 0.281
Mn has 6 F at 2.09–2.15 Å; Sn has 6 F at 1.95–1.97 Å; O–O contacts of 1.20 Å.
Volume 14.87 Å³/atom. Energy +9.7 meV/atom.
By those neighbours, no two Mn share an anion; no two Sn share an anion. All the bonds between cations and anions together form isolated groups and a three-dimensional network.

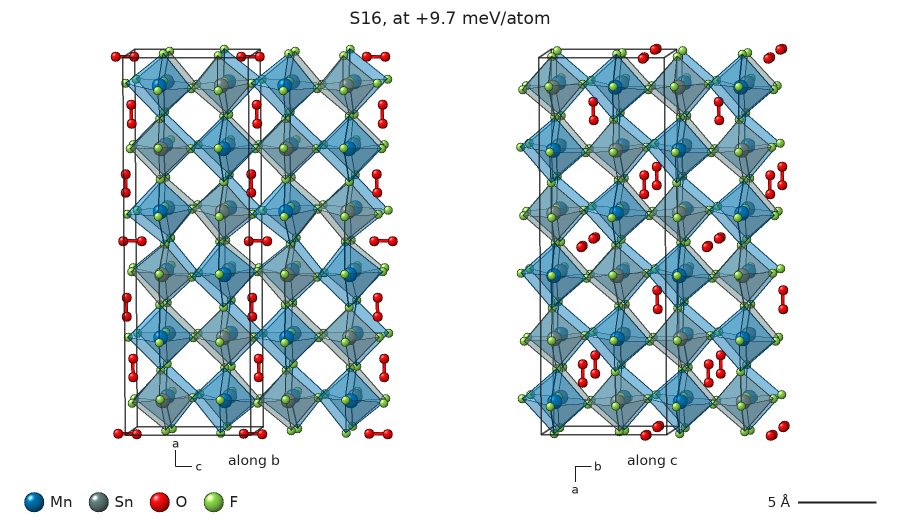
S16, at +9.7 meV/atom, seen along b (left) and along c (right), with its conventional cell outlined. Polyhedra are drawn round Mn and Sn.

S17, with 54 atoms in the cell that was calculated:
C222; a 8.127, b 24.356, c 8.139, α 90.0, β 90.0, γ 90.0
Mn 4k 0.750 0.750 0.752
Mn 8l 0.250 0.917 0.754
Sn 4k 0.250 0.750 0.743
Sn 8l 0.750 0.917 0.742
O 8l 0.510 0.668 0.927
O 4g 0.000 0.525 0.000
F 8l 0.990 0.745 0.258
F 8l 0.250 0.663 0.278
F 8l 0.248 0.830 0.737
F 4k 0.750 0.750 0.015
F 4k 0.250 0.750 0.504
F 8l 0.491 0.913 0.261
F 8l 0.010 0.921 0.262
F 8l 0.742 0.997 0.764
F 8l 0.243 0.910 0.017
F 8l 0.749 0.923 0.504
Mn has 6 F at 2.08–2.15 Å; Sn has 6 F at 1.94–1.97 Å; O–O contacts of 1.20 Å.
Volume 14.92 Å³/atom. Energy +9.8 meV/atom.
By those neighbours, no two Mn share an anion; no two Sn share an anion. All the bonds between cations and anions together form isolated groups and a three-dimensional network.

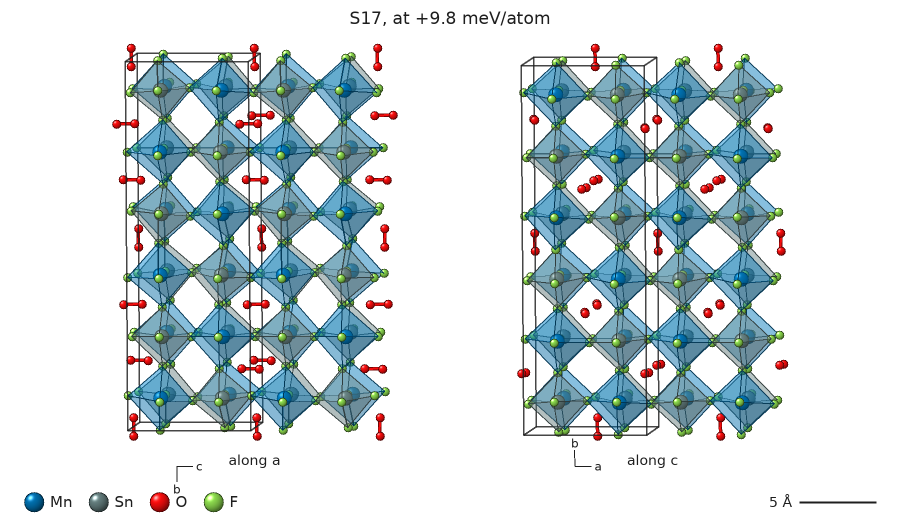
S17, at +9.8 meV/atom, seen along a (left) and along c (right), with its conventional cell outlined. Polyhedra are drawn round Mn and Sn.

S18, with 36 atoms in the cell that was calculated:
Pc; a 9.933, b 5.751, c 9.942, α 90.0, β 109.8, γ 90.0
Mn 2a 0.506 0.251 0.758
Mn 2a 0.002 0.750 0.756
Sn 2a 0.757 0.249 0.509
Sn 2a 0.250 0.750 0.505
O 2a 0.422 0.308 0.427
O 2a 0.334 0.190 0.343
F 2a 0.863 0.980 0.612
F 2a 0.381 0.535 0.642
F 2a 0.143 0.484 0.397
F 2a 0.651 0.483 0.903
F 2a 0.359 0.013 0.614
F 2a 0.872 0.752 0.884
F 2a 0.373 0.252 0.888
F 2a 0.623 0.967 0.878
F 2a 0.118 0.749 0.613
F 2a 0.651 0.249 0.643
F 2a 0.894 0.540 0.140
F 2a 0.114 0.042 0.870
Mn has 6 F at 2.09–2.15 Å; Sn has 6 F at 1.95–1.97 Å; O–O contacts of 1.20 Å.
Volume 14.84 Å³/atom. Energy +9.9 meV/atom.

S19, with 36 atoms in the cell that was calculated:
P1; a 5.731, b 8.141, c 11.527, α 90.0, β 90.0, γ 89.9
Mn 0.972 0.278 0.890
Mn 0.472 0.774 0.640
Mn 0.972 0.282 0.390
Mn 0.475 0.774 0.140
Sn 0.471 0.271 0.640
Sn 0.974 0.784 0.890
Sn 0.472 0.270 0.140
Sn 0.974 0.785 0.391
O 0.449 0.450 0.890
O 0.486 0.594 0.891
O 0.527 0.531 0.345
O 0.423 0.536 0.435
F 0.193 0.790 0.520
F 0.745 0.788 0.764
F 0.216 0.789 0.771
F 0.705 0.285 0.516
F 0.221 0.271 0.524
F 0.718 0.781 0.503
F 0.227 0.252 0.758
F 0.724 0.267 0.754
F 0.971 0.542 0.890
F 0.486 0.032 0.632
F 0.462 0.511 0.655
F 0.976 0.023 0.891
F 0.204 0.783 0.016
F 0.753 0.789 0.261
F 0.229 0.782 0.278
F 0.708 0.256 0.017
F 0.211 0.263 0.030
F 0.734 0.793 0.011
F 0.245 0.283 0.266
F 0.729 0.270 0.252
F 0.975 0.544 0.390
F 0.463 0.031 0.147
F 0.478 0.511 0.126
F 0.971 0.025 0.390
Mn has 6 F at 2.08–2.15 Å; Sn has 6 F at 1.94–1.97 Å; O–O contacts of 1.20 Å.
Volume 14.94 Å³/atom. Energy +10.2 meV/atom.

S20, with 54 atoms in the cell that was calculated:
P1; a 5.742, b 9.939, c 14.054, α 89.8, β 90.0, γ 90.0
Mn 0.003 0.337 0.914
Mn 0.002 0.669 0.584
Mn 0.502 0.173 0.582
Mn 0.504 0.504 0.250
Mn 0.004 0.003 0.250
Mn 0.503 0.837 0.918
Sn 0.503 0.508 0.748
Sn 0.004 0.000 0.751
Sn 0.502 0.833 0.419
Sn 0.002 0.340 0.414
Sn 0.003 0.666 0.081
Sn 0.503 0.173 0.085
O 0.440 0.202 0.801
O 0.060 0.032 0.470
O 0.943 0.971 0.526
O 0.565 0.795 0.194
O 0.440 0.859 0.142
O 0.569 0.151 0.858
F 0.007 0.163 0.829
F 0.710 0.744 0.509
F 0.774 0.578 0.680
F 0.720 0.418 0.835
F 0.002 0.833 0.680
F 0.236 0.764 0.490
F 0.219 0.085 0.660
F 0.504 0.356 0.658
F 0.506 0.666 0.830
F 0.741 0.075 0.679
F 0.294 0.601 0.660
F 0.234 0.439 0.818
F 0.501 0.997 0.496
F 0.267 0.591 0.151
F 0.766 0.904 0.346
F 0.269 0.269 0.485
F 0.003 0.187 0.326
F 0.795 0.569 0.168
F 0.215 0.433 0.327
F 0.502 0.664 0.348
F 0.001 0.497 0.497
F 0.735 0.412 0.345
F 0.287 0.916 0.327
F 0.784 0.250 0.501
F 0.001 0.825 0.162
F 0.269 0.931 0.824
F 0.213 0.755 0.991
F 0.721 0.083 0.172
F 0.504 0.013 0.004
F 0.792 0.914 0.841
F 0.769 0.249 0.016
F 0.004 0.509 0.998
F 0.500 0.330 0.167
F 0.285 0.263 0.998
F 0.737 0.737 0.010
F 0.236 0.101 0.156
Mn has 6 F at 2.07–2.16 Å; Sn has 6 F at 1.95–1.97 Å; O–O contacts of 1.20 Å.
Volume 14.86 Å³/atom. Energy +10.5 meV/atom.

S21, with 54 atoms in the cell that was calculated:
P1; a 5.747, b 9.969, c 14.087, α 90.1, β 90.0, γ 90.0
Mn 0.502 0.173 0.913
Mn 0.002 0.337 0.582
Mn 0.502 0.840 0.580
Mn 0.999 0.003 0.249
Mn 0.502 0.508 0.246
Mn 0.003 0.668 0.916
Sn 0.502 0.510 0.745
Sn 0.001 0.999 0.750
Sn 0.500 0.177 0.412
Sn 0.002 0.668 0.416
Sn 0.501 0.843 0.079
Sn 0.002 0.333 0.083
O 0.025 0.375 0.803
O 0.977 0.052 0.479
O 0.050 0.956 0.521
O 0.949 0.708 0.192
O 0.054 0.645 0.133
O 0.955 0.292 0.858
F 0.495 0.347 0.824
F 0.263 0.256 0.494
F 0.271 0.435 0.657
F 0.742 0.071 0.825
F 0.004 0.161 0.670
F 0.731 0.266 0.492
F 0.767 0.920 0.667
F 0.513 0.672 0.668
F 0.994 0.840 0.830
F 0.259 0.920 0.679
F 0.740 0.429 0.663
F 0.234 0.081 0.833
F 0.508 0.015 0.492
F 0.247 0.919 0.155
F 0.267 0.091 0.331
F 0.745 0.595 0.341
F 0.002 0.838 0.346
F 0.722 0.934 0.163
F 0.228 0.591 0.328
F 0.488 0.337 0.332
F 0.003 0.503 0.491
F 0.263 0.731 0.494
F 0.737 0.103 0.328
F 0.768 0.744 0.502
F 0.501 0.683 0.160
F 0.265 0.594 0.824
F 0.280 0.759 0.992
F 0.778 0.424 0.166
F 0.999 0.484 0.994
F 0.737 0.586 0.830
F 0.740 0.251 0.015
F 0.503 0.000 0.997
F 0.007 0.178 0.167
F 0.236 0.245 0.003
F 0.755 0.764 0.004
F 0.261 0.411 0.155
Mn has 6 F at 2.09–2.15 Å; Sn has 6 F at 1.94–1.97 Å; O–O contacts of 1.20 Å.
Volume 14.95 Å³/atom. Energy +10.5 meV/atom.

S22, with 54 atoms in the cell that was calculated:
P1; a 5.745, b 9.945, c 14.031, α 89.8, β 90.0, γ 90.0
Mn 0.003 0.330 0.417
Mn 0.002 0.999 0.747
Mn 0.502 0.828 0.416
Mn 0.504 0.496 0.748
Mn 0.004 0.662 0.087
Mn 0.503 0.162 0.085
Sn 0.504 0.491 0.252
Sn 0.004 0.665 0.580
Sn 0.502 0.164 0.579
Sn 0.002 0.330 0.920
Sn 0.003 0.999 0.253
Sn 0.503 0.830 0.917
O 0.440 0.800 0.203
O 0.061 0.639 0.863
O 0.944 0.692 0.803
O 0.565 0.198 0.801
O 0.440 0.143 0.857
O 0.566 0.855 0.147
F 0.007 0.502 0.503
F 0.719 0.921 0.829
F 0.772 0.096 0.650
F 0.711 0.249 0.488
F 0.002 0.834 0.651
F 0.231 0.228 0.509
F 0.210 0.912 0.345
F 0.504 0.640 0.343
F 0.505 0.336 0.168
F 0.736 0.593 0.651
F 0.294 0.396 0.339
F 0.235 0.563 0.183
F 0.503 0.999 0.504
F 0.265 0.403 0.846
F 0.766 0.755 0.989
F 0.272 0.732 0.510
F 0.003 0.482 0.008
F 0.794 0.091 0.163
F 0.221 0.579 0.670
F 0.499 0.335 0.649
F 0.000 0.171 0.837
F 0.738 0.256 0.991
F 0.286 0.079 0.670
F 0.786 0.423 0.834
F 0.005 0.838 0.172
F 0.269 0.071 0.182
F 0.213 0.239 0.009
F 0.719 0.584 0.166
F 0.502 0.989 0.997
F 0.792 0.749 0.489
F 0.776 0.419 0.319
F 0.001 0.159 0.332
F 0.503 0.670 0.836
F 0.288 0.743 0.007
F 0.738 0.928 0.325
F 0.240 0.901 0.843
Mn has 6 F at 2.08–2.16 Å; Sn has 6 F at 1.94–1.97 Å; O–O contacts of 1.20 Å.
Volume 14.85 Å³/atom. Energy +10.5 meV/atom.

S23, with 54 atoms in the cell that was calculated:
P1; a 8.131, b 9.962, c 11.507, α 106.8, β 90.0, γ 114.1
Mn 0.580 0.668 0.416
Mn 0.584 0.663 0.918
Mn 0.253 0.002 0.750
Mn 0.245 0.997 0.252
Mn 0.917 0.334 0.083
Mn 0.915 0.330 0.585
Sn 0.414 0.327 0.086
Sn 0.748 0.003 0.247
Sn 0.077 0.662 0.420
Sn 0.420 0.338 0.582
Sn 0.749 0.993 0.753
Sn 0.088 0.671 0.914
O 0.361 0.634 0.124
O 0.304 0.708 0.201
O 0.927 0.957 0.468
O 0.061 0.031 0.542
O 0.697 0.377 0.805
O 0.652 0.288 0.863
F 0.168 0.832 0.075
F 0.514 0.015 0.247
F 0.509 0.477 0.995
F 0.322 0.672 0.422
F 0.001 0.508 0.256
F 0.327 0.669 0.910
F 0.175 0.331 0.079
F 0.495 0.493 0.243
F 0.647 0.832 0.317
F 0.323 0.174 0.172
F 0.671 0.850 0.084
F 0.844 0.170 0.176
F 0.825 0.156 0.411
F 0.177 0.334 0.588
F 0.983 0.993 0.246
F 0.990 0.996 0.756
F 0.667 0.832 0.593
F 0.335 0.171 0.424
F 0.830 0.649 0.420
F 0.153 0.815 0.584
F 0.365 0.188 0.672
F 0.006 0.495 0.492
F 0.147 0.833 0.351
F 0.482 0.490 0.495
F 0.851 0.678 0.919
F 0.669 0.833 0.831
F 0.662 0.342 0.570
F 0.652 0.322 0.098
F 0.327 0.160 0.930
F 0.017 0.516 0.751
F 0.505 0.987 0.749
F 0.833 0.149 0.916
F 0.004 0.508 0.992
F 0.500 0.505 0.738
F 0.827 0.156 0.675
F 0.168 0.833 0.836
Mn has 6 F at 2.09–2.15 Å; Sn has 6 F at 1.94–1.97 Å; O–O contacts of 1.20 Å.
Volume 14.95 Å³/atom. Energy +10.6 meV/atom.

S24, with 36 atoms in the cell that was calculated:
Pm; a 6.670, b 8.087, c 10.725, α 90.0, β 90.1, γ 90.0
Mn 1b 0.290 0.500 0.067
Mn 1b 0.734 0.500 0.566
Mn 1a 0.288 0.000 0.431
Mn 1a 0.735 0.000 0.932
Sn 1b 0.298 0.500 0.430
Sn 1b 0.725 0.500 0.932
Sn 1a 0.300 0.000 0.067
Sn 1a 0.724 0.000 0.565
O 2c 0.141 0.253 0.805
O 2c 0.141 0.247 0.693
F 1a 0.804 0.000 0.741
F 1a 0.216 0.000 0.241
F 2c 0.730 0.758 0.568
F 1a 0.438 0.000 0.609
F 1a 0.586 0.000 0.110
F 1a 0.998 0.000 0.502
F 1a 0.024 0.000 0.006
F 1b 0.439 0.500 0.889
F 1b 0.215 0.500 0.256
F 1a 0.416 0.000 0.899
F 1a 0.608 0.000 0.397
F 2c 0.292 0.758 0.070
F 1b 0.610 0.500 0.100
F 1b 0.584 0.500 0.387
F 1b 0.415 0.500 0.598
F 1b 0.999 0.500 0.995
F 2c 0.290 0.258 0.428
F 1b 0.022 0.500 0.491
F 1b 0.804 0.500 0.757
F 2c 0.731 0.742 0.929
Mn has 6 F at 2.08–2.16 Å; Sn has 6 F at 1.95–1.96 Å; O–O contacts of 1.21 Å.
Volume 16.07 Å³/atom. Energy +10.7 meV/atom.
By those neighbours, no two Mn share an anion; no two Sn share an anion. All the bonds between cations and anions together form isolated groups and a three-dimensional network.

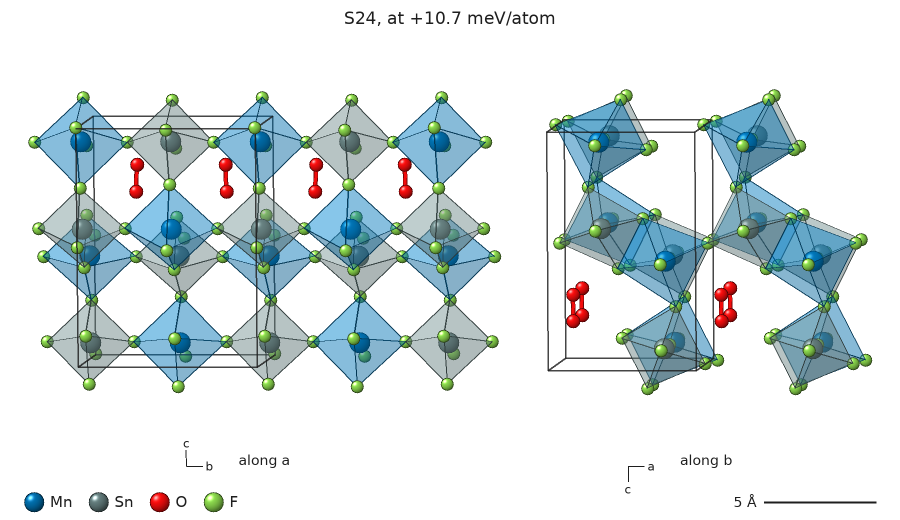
S24, at +10.7 meV/atom, seen along a (left) and along b (right), with its conventional cell outlined. Polyhedra are drawn round Mn and Sn.

S25, with 54 atoms in the cell that was calculated:
P1; a 5.749, b 9.955, c 14.088, α 89.9, β 89.9, γ 89.9
Mn 0.586 0.833 0.922
Mn 0.585 0.165 0.588
Mn 0.090 0.666 0.589
Mn 0.588 0.498 0.257
Mn 0.089 0.998 0.252
Mn 0.088 0.331 0.922
Sn 0.588 0.496 0.756
Sn 0.087 0.002 0.755
Sn 0.086 0.326 0.419
Sn 0.592 0.835 0.424
Sn 0.588 0.169 0.086
Sn 0.087 0.660 0.090
O 0.033 0.624 0.865
O 0.564 0.448 0.486
O 0.632 0.546 0.526
O 0.641 0.801 0.199
O 0.529 0.863 0.142
O 0.141 0.698 0.815
F 0.585 0.653 0.839
F 0.322 0.236 0.496
F 0.849 0.577 0.686
F 0.858 0.912 0.836
F 0.098 0.850 0.667
F 0.855 0.240 0.501
F 0.346 0.931 0.830
F 0.595 0.341 0.671
F 0.077 0.157 0.839
F 0.313 0.096 0.675
F 0.360 0.582 0.672
F 0.832 0.078 0.680
F 0.090 0.486 0.501
F 0.344 0.591 0.167
F 0.313 0.409 0.334
F 0.837 0.769 0.509
F 0.601 0.666 0.353
F 0.869 0.574 0.177
F 0.575 0.995 0.503
F 0.086 0.169 0.337
F 0.840 0.916 0.348
F 0.358 0.912 0.338
F 0.842 0.404 0.340
F 0.341 0.757 0.500
F 0.086 0.824 0.167
F 0.800 0.400 0.841
F 0.853 0.243 0.017
F 0.809 0.080 0.172
F 0.092 0.493 0.019
F 0.329 0.415 0.826
F 0.308 0.743 0.001
F 0.591 0.016 0.998
F 0.587 0.328 0.168
F 0.829 0.736 0.016
F 0.373 0.258 0.999
F 0.323 0.098 0.158
Mn has 6 F at 2.07–2.18 Å; Sn has 6 F at 1.95–1.97 Å; O–O contacts of 1.20 Å.
Volume 14.93 Å³/atom. Energy +10.7 meV/atom.

S26, with 36 atoms in the cell that was calculated:
I222; a 8.134, b 8.134, c 16.248, α 90.0, β 90.0, γ 90.0
Mn 8k 0.751 0.751 0.873
Sn 8k 0.749 0.251 0.879
O 8k 0.949 0.054 0.743
F 8k 0.250 0.008 0.614
F 8k 0.992 0.746 0.614
F 8k 0.011 0.744 0.874
F 8k 0.252 0.989 0.874
F 8k 0.767 0.768 0.741
F 8k 0.762 0.238 0.998
Mn has 6 F at 2.09–2.15 Å; Sn has 6 F at 1.95–1.97 Å; O–O contacts of 1.20 Å.
Volume 14.93 Å³/atom. Energy +10.8 meV/atom.

S27, with 54 atoms in the cell that was calculated:
P1; a 5.733, b 9.965, c 14.107, α 90.1, β 90.0, γ 90.1
Mn 0.502 0.829 0.915
Mn 0.003 0.668 0.584
Mn 0.503 0.165 0.582
Mn 0.006 0.001 0.250
Mn 0.503 0.496 0.248
Mn 0.004 0.335 0.917
Sn 0.504 0.495 0.747
Sn 0.001 0.004 0.751
Sn 0.504 0.827 0.413
Sn 0.004 0.336 0.419
Sn 0.503 0.161 0.080
Sn 0.002 0.669 0.085
O 0.947 0.689 0.796
O 0.023 0.957 0.476
O 0.966 0.049 0.525
O 0.062 0.293 0.195
O 0.941 0.358 0.143
O 0.069 0.648 0.859
F 0.510 0.656 0.828
F 0.747 0.749 0.493
F 0.721 0.577 0.657
F 0.235 0.912 0.829
F 0.992 0.854 0.661
F 0.277 0.741 0.497
F 0.252 0.082 0.676
F 0.495 0.335 0.669
F 0.017 0.159 0.836
F 0.756 0.097 0.681
F 0.248 0.573 0.673
F 0.752 0.927 0.829
F 0.499 0.990 0.493
F 0.761 0.086 0.154
F 0.734 0.912 0.330
F 0.236 0.260 0.505
F 0.002 0.165 0.348
F 0.288 0.068 0.166
F 0.263 0.408 0.344
F 0.513 0.665 0.335
F 0.004 0.501 0.494
F 0.779 0.414 0.330
F 0.264 0.898 0.329
F 0.741 0.272 0.495
F 0.501 0.321 0.162
F 0.764 0.421 0.821
F 0.720 0.248 0.992
F 0.222 0.583 0.172
F 0.005 0.509 0.004
F 0.286 0.409 0.835
F 0.267 0.745 0.015
F 0.501 0.003 0.998
F 0.995 0.829 0.164
F 0.780 0.754 0.998
F 0.243 0.237 0.009
F 0.736 0.598 0.156
Mn has 6 F at 2.09–2.15 Å; Sn has 6 F at 1.94–1.97 Å; O–O contacts of 1.20 Å.
Volume 14.92 Å³/atom. Energy +10.8 meV/atom.

S28, with 36 atoms in the cell that was calculated:
P1; a 6.666, b 8.088, c 10.727, α 90.2, β 90.0, γ 90.0
Mn 0.249 0.500 0.475
Mn 0.249 0.002 0.841
Mn 0.694 0.500 0.975
Mn 0.694 0.002 0.341
Sn 0.684 0.999 0.976
Sn 0.684 0.503 0.340
Sn 0.259 0.000 0.476
Sn 0.258 0.502 0.840
O 0.102 0.252 0.214
O 0.839 0.252 0.714
O 0.841 0.250 0.601
O 0.103 0.249 0.102
F 0.766 0.002 0.151
F 0.398 0.998 0.019
F 0.766 0.500 0.165
F 0.257 0.242 0.478
F 0.398 0.504 0.297
F 0.960 0.501 0.402
F 0.696 0.758 0.979
F 0.247 0.744 0.838
F 0.959 0.001 0.914
F 0.687 0.260 0.338
F 0.569 0.506 0.508
F 0.568 0.996 0.808
F 0.375 0.997 0.308
F 0.375 0.505 0.008
F 0.983 0.501 0.902
F 0.984 0.001 0.414
F 0.256 0.260 0.838
F 0.687 0.241 0.977
F 0.177 0.500 0.665
F 0.544 0.504 0.797
F 0.247 0.758 0.479
F 0.696 0.744 0.337
F 0.545 0.998 0.519
F 0.177 0.001 0.650
Mn has 6 F at 2.08–2.16 Å; Sn has 6 F at 1.95–1.96 Å; O–O contacts of 1.20 Å.
Volume 16.07 Å³/atom. Energy +10.8 meV/atom.

S29, with 36 atoms in the cell that was calculated:
P1; a 6.663, b 8.087, c 10.738, α 90.0, β 90.0, γ 90.0
Mn 0.778 0.999 0.931
Mn 0.223 0.998 0.431
Mn 0.224 0.499 0.067
Mn 0.777 0.498 0.567
Sn 0.787 0.998 0.567
Sn 0.214 0.999 0.067
Sn 0.213 0.498 0.431
Sn 0.788 0.499 0.931
O 0.632 0.751 0.193
O 0.368 0.245 0.693
O 0.631 0.746 0.305
O 0.371 0.252 0.806
F 0.707 0.501 0.757
F 0.295 0.496 0.257
F 0.785 0.257 0.927
F 0.217 0.740 0.427
F 0.075 0.503 0.889
F 0.927 0.494 0.389
F 0.513 0.497 0.993
F 0.488 0.499 0.493
F 0.295 0.001 0.241
F 0.706 0.996 0.741
F 0.097 0.502 0.599
F 0.904 0.495 0.099
F 0.223 0.256 0.430
F 0.778 0.740 0.930
F 0.489 0.998 0.005
F 0.512 0.999 0.505
F 0.903 0.002 0.399
F 0.098 0.995 0.899
F 0.778 0.756 0.568
F 0.223 0.241 0.068
F 0.074 0.994 0.609
F 0.927 0.002 0.109
F 0.783 0.240 0.571
F 0.218 0.757 0.071
Mn has 6 F at 2.08–2.16 Å; Sn has 6 F at 1.95–1.96 Å; O–O contacts of 1.20–1.21 Å.
Volume 16.07 Å³/atom. Energy +11.0 meV/atom.

S30, with 36 atoms in the cell that was calculated:
Cc; a 19.059, b 5.758, c 9.968, α 90.0, β 100.1, γ 90.0
Mn 4a 0.247 0.751 0.979
Mn 4a 0.498 0.252 0.229
Sn 4a 0.121 0.251 0.104
Sn 4a 0.374 0.751 0.355
O 4a 0.288 0.196 0.191
O 4a 0.333 0.308 0.149
F 4a 0.064 0.260 0.922
F 4a 0.313 0.752 0.175
F 4a 0.058 0.984 0.660
F 4a 0.440 0.530 0.294
F 4a 0.440 0.245 0.029
F 4a 0.177 0.997 0.045
F 4a 0.318 0.507 0.908
F 4a 0.062 0.503 0.660
F 4a 0.311 0.028 0.925
F 4a 0.174 0.751 0.792
F 4a 0.430 0.005 0.295
F 4a 0.186 0.482 0.047
Mn has 6 F at 2.09–2.15 Å; Sn has 6 F at 1.95–1.97 Å; O–O contacts of 1.20 Å.
Volume 14.96 Å³/atom. Energy +11.0 meV/atom.

S62, with 36 atoms in the cell that was calculated:
P1; a 6.588, b 8.072, c 10.999, α 90.0, β 92.7, γ 90.0
Mn 0.448 0.258 0.681
Mn 0.540 0.759 0.323
Mn 0.019 0.758 0.819
Mn 0.019 0.259 0.185
Sn 0.468 0.258 0.329
Sn 0.443 0.758 0.680
Sn 0.023 0.258 0.822
Sn 0.967 0.758 0.183
O 0.603 0.019 0.972
O 0.606 0.500 0.971
O 0.445 0.995 0.019
O 0.448 0.522 0.019
F 0.742 0.257 0.269
F 0.725 0.759 0.741
F 0.341 0.259 0.163
F 0.344 0.758 0.844
F 0.512 0.759 0.510
F 0.545 0.258 0.502
F 0.869 0.759 0.349
F 0.121 0.258 0.655
F 0.318 0.259 0.857
F 0.979 0.516 0.182
F 0.016 0.016 0.823
F 0.672 0.759 0.151
F 0.010 0.758 0.009
F 0.966 0.259 0.994
F 0.448 0.000 0.677
F 0.489 0.500 0.330
F 0.983 0.001 0.181
F 0.739 0.258 0.765
F 0.016 0.500 0.823
F 0.253 0.757 0.235
F 0.149 0.758 0.641
F 0.179 0.260 0.364
F 0.449 0.516 0.677
F 0.485 0.016 0.330
Mn has 6 F at 2.07–2.19 Å; Sn has 6 F at 1.94–1.97 Å; O–O contacts of 1.21 Å.
Volume 16.23 Å³/atom. Energy +15.6 meV/atom.
By those neighbours, no two Mn share an anion; no two Sn share an anion. All the bonds between cations and anions together form isolated groups and a three-dimensional network.

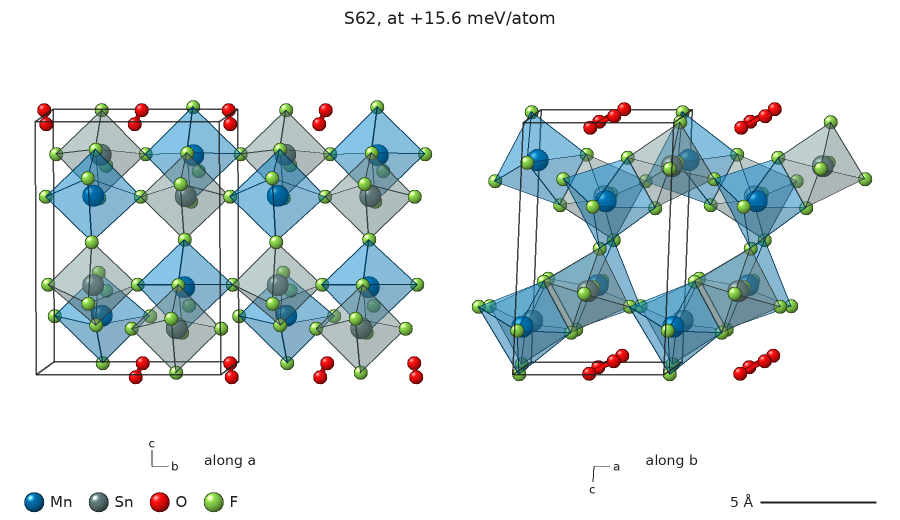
S62, at +15.6 meV/atom, seen along a (left) and along b (right), with its conventional cell outlined. Polyhedra are drawn round Mn and Sn.

S96, with 18 atoms in the cell that was calculated:
P1; a 6.478, b 6.505, c 8.021, α 89.9, β 89.8, γ 60.4
Mn 0.743 0.675 0.445
Mn 0.379 0.314 0.948
Sn 0.323 0.382 0.449
Sn 0.671 0.734 0.942
O 0.076 0.960 0.197
O 0.917 0.161 0.182
F 0.365 0.364 0.690
F 0.703 0.720 0.185
F 0.056 0.706 0.462
F 0.008 0.504 0.928
F 0.345 0.002 0.948
F 0.553 0.512 0.958
F 0.729 0.003 0.931
F 0.313 0.376 0.204
F 0.547 0.498 0.430
F 0.554 0.046 0.440
F 0.053 0.325 0.463
F 0.661 0.716 0.699
Mn has 6 F at 2.09–2.17 Å; Sn has 6 F at 1.94–1.96 Å; O–O contacts of 1.21 Å.
Volume 16.32 Å³/atom. Energy +20.7 meV/atom.
By those neighbours, no two Mn share an anion; no two Sn share an anion. All the bonds between cations and anions together form isolated groups and a three-dimensional network.

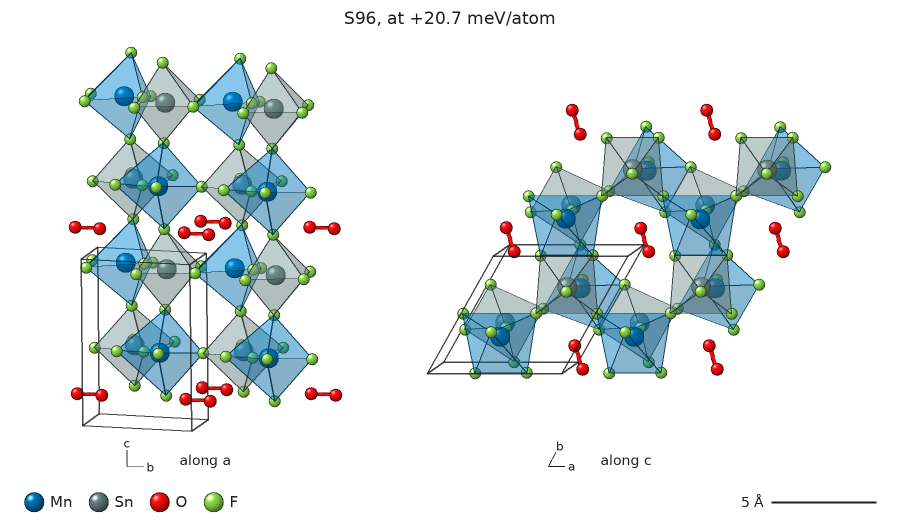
S96, at +20.7 meV/atom, seen along a (left) and along c (right), with its conventional cell outlined. Polyhedra are drawn round Mn and Sn.

The lowest state's formation energy from the elements is -2.463 eV per atom. It lies at +30.6 meV/atom against the lowest mixture of the competing phases that were tried. At 0 K in this potential, MnSnOF6 is unstable against decomposition into MnSnF6 and O2. In this potential, at 100, 200, 300, 450, 600, 750 and 900 K MnSnOF6 is unstable, and would split into MnSnF6 and O2 gas.
